# Infrared spectrum and reflectivity: Na4SrTe2F2, polymorph F1

The nominal charges in Na4SrTe2F2 are Na +1, Sr +2, Te -2 and F -1.

The state of this polymorph that was run is F1-1.

## The lines

A vibration absorbs infrared light if it moves charge. Its dipole p is the sum over the atoms of the Born charge times the mass-weighted eigenvector over the root of the mass. The modes are from r²SCAN+rVV10 and the Born charges from r²SCAN, both in our DFT code. A line's strength, averaged over directions, is 974.88 |p|² in km/mol of cells, with p in e/√amu. For the strongest, at 263 cm⁻¹ (B3u), that is 974.88 × 0.50791 = 495.2 km/mol, or 247.6 for each of the cell's 2 formula units.

| cm⁻¹ | µm | Symmetry | Strength (km/mol per formula unit) | Share of all (%) | Share along x, y, z (%) | Kinetic energy and motion |
| --- | --- | --- | --- | --- | --- | --- |
| 59.9 | 167.1 | B1u (∥ c) | 1.66 | 0.1 | 0 0 100 | Te 60%, Sr 23% |
| 59.9 | 167.0 | B3u (∥ a) | 0.511 | 0.0 | 100 0 0 | Te 77% |
| 68.9 | 145.2 | B2u (∥ b) | 21.5 | 1.2 | 0 100 0 | Te 70%, Sr 27% |
| 90.2 | 110.9 | B3u (∥ a) | 35.1 | 2.0 | 100 0 0 | Sr 56%, Te 34% |
| 95.6 | 104.6 | B1u (∥ c) | 0.841 | 0.0 | 0 0 100 | Na 88% |
| 110.4 | 90.6 | B2u (∥ b) | 142 | 8.3 | 0 100 0 | Te 56%, Sr 24%, Na 18% |
| 116.4 | 85.9 | B1u (∥ c) | 102 | 5.9 | 0 0 100 | Na 54%, Te 35% |
| 120.5 | 83.0 | B1u (∥ c) | 31.3 | 1.8 | 0 0 100 | Te 39%, Sr 39%, Na 22% |
| 121.0 | 82.7 | B3u (∥ a) | 85.5 | 5.0 | 100 0 0 | Na 54%, Te 33% |
| 128.6 | 77.7 | B1u (∥ c) | 23.5 | 1.4 | 0 0 100 | Na 86% |
| 131.1 | 76.3 | B2u (∥ b) | 0.560 | 0.0 | 0 100 0 | Na 85% |
| 145.1 | 68.9 | B2u (∥ b) | 11.0 | 0.6 | 0 100 0 | Na 56%, Sr 17% |
| 151.8 | 65.9 | B3u (∥ a) | 23.7 | 1.4 | 100 0 0 | Na 95% |
| 158.5 | 63.1 | B1u (∥ c) | 81.0 | 4.7 | 0 0 100 | Na 62%, F 32% |
| 193.1 | 51.8 | B1u (∥ c) | 111 | 6.4 | 0 0 100 | Na 84%, F 16% |
| 196.4 | 50.9 | B3u (∥ a) | 134 | 7.8 | 100 0 0 | Na 75%, F 25% |
| 201.3 | 49.7 | B2u (∥ b) | 195 | 11.3 | 0 100 0 | Na 68%, F 31% |
| 203.3 | 49.2 | B2u (∥ b) | 10.6 | 0.6 | 0 100 0 | Na 85% |
| 238.6 | 41.9 | B1u (∥ c) | 39.4 | 2.3 | 0 0 100 | F 80%, Na 19%; stretches Na–F |
| 243.6 | 41.0 | B2u (∥ b) | 13.7 | 0.8 | 0 100 0 | Na 74%, F 23% |
| 262.9 | 38.0 | B3u (∥ a) | 248 | 14.4 | 100 0 0 | F 87% |
| 267.1 | 37.4 | B2u (∥ b) | 102 | 5.9 | 0 100 0 | F 61%, Na 36%; stretches Na–F |
| 282.3 | 35.4 | B1u (∥ c) | 136 | 7.9 | 0 0 100 | Na 53%, F 47%; stretches Na–F |
| 290.2 | 34.5 | B3u (∥ a) | 103 | 5.9 | 100 0 0 | F 56%, Na 44%; stretches Na–F |
| 309.1 | 32.4 | B2u (∥ b) | 72.4 | 4.2 | 0 100 0 | Na 55%, F 44%; stretches Na–F |

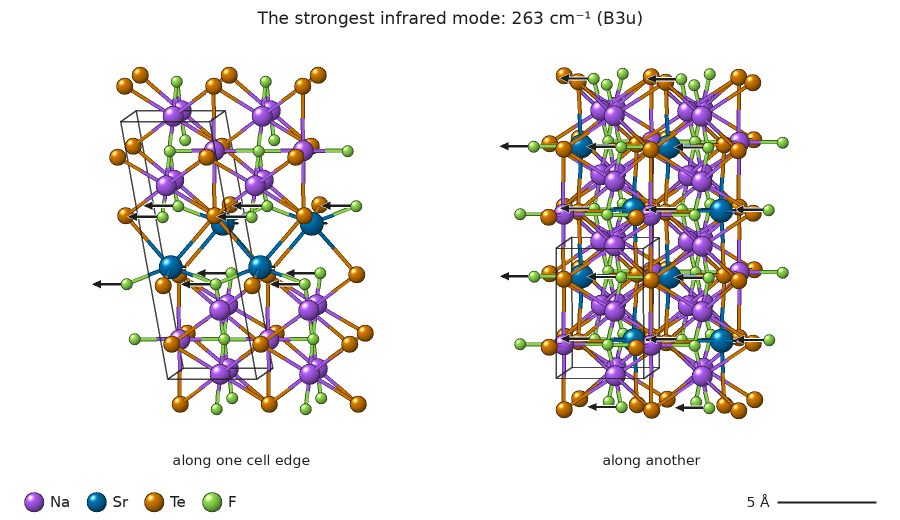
The strongest infrared mode of polymorph F1 of Na4SrTe2F2, at 263 cm⁻¹ (B3u). Its kinetic energy and motion: F 87%. The arrows give the atoms' displacements, much enlarged and seen along two edges of the cell. Those under 15% of the largest are left out.

## The spectrum

A line's oscillator tensor is S(αβ) = 4π(e²/4πε₀) p(α) p(β)/V, with e²/4πε₀ = 14.400 eV Å and V = 396.69 Å³, times 521.47² to put it in cm⁻². With ε∞, from the permittivity's run, in the last row:

| cm⁻¹ | S xx | yy | zz | yz | xz | xy |
| --- | --- | --- | --- | --- | --- | --- |
| 59.9 | 0 | 0 | 424 | 0 | 0 | 0 |
| 59.9 | 130 | 0 | 0 | 0 | 0 | 0 |
| 68.9 | 0 | 5483 | 0 | 0 | 0 | 0 |
| 90.2 | 8921 | 0 | 0 | 0 | 0 | 0 |
| 95.6 | 0 | 0 | 214 | 0 | 0 | 0 |
| 110.4 | 0 | 36260 | 0 | 0 | 0 | 0 |
| 116.4 | 0 | 0 | 25914 | 0 | 0 | 0 |
| 120.5 | 0 | 0 | 7966 | 0 | 0 | 0 |
| 121.0 | 21746 | 0 | 0 | 0 | 0 | 0 |
| 128.6 | 0 | 0 | 5984 | 0 | 0 | 0 |
| 131.1 | 0 | 143 | 0 | 0 | 0 | 0 |
| 145.1 | 0 | 2811 | 0 | 0 | 0 | 0 |
| 151.8 | 6032 | 0 | 0 | 0 | 0 | 0 |
| 158.5 | 0 | 0 | 20601 | 0 | 0 | 0 |
| 193.1 | 0 | 0 | 28194 | 0 | 0 | 0 |
| 196.4 | 34139 | 0 | 0 | 0 | 0 | 0 |
| 201.3 | 0 | 49727 | 0 | 0 | 0 | 0 |
| 203.3 | 0 | 2700 | 0 | 0 | 0 | 0 |
| 238.6 | 0 | 0 | 10019 | 0 | 0 | 0 |
| 243.6 | 0 | 3486 | 0 | 0 | 0 | 0 |
| 262.9 | 63002 | 0 | 0 | 0 | 0 | 0 |
| 267.1 | 0 | 25852 | 0 | 0 | 0 | 0 |
| 282.3 | 0 | 0 | 34701 | 0 | 0 | 0 |
| 290.2 | 26104 | 0 | 0 | 0 | 0 | 0 |
| 309.1 | 0 | 18436 | 0 | 0 | 0 | 0 |
| ε∞ | 3.836 | 3.899 | 4.006 | 0.000 | 0.000 | 0.000 |

Each line is a damped oscillator, which adds S/(ω₀² − ω² − iγω) to ε∞. A harmonic calculation gives no γ, so for drawing and tabulating the curves it is set to 3 cm⁻¹ plus 2% of ω₀, which is a setting and not a result. The peaks' heights rest on that, and their areas don't. With the complex index N = √ε, the reflectivity at normal incidence is |(N − 1)/(N + 1)|² and the absorption coefficient is 4πω Im N, with ω in cm⁻¹. Where a line is strong enough for its longitudinal frequency to lie well above it compared with the damping, the real part of the permittivity along its polarisation is negative over much of the range between the two, so light of that polarisation is strongly reflected there (a reststrahlen band), with a peak reflectivity that depends on the assumed damping.

| cm⁻¹ | ε xx (real, imaginary) | ε yy (real, imaginary) | ε zz (real, imaginary) | Reflectivity along x, y, z (%) | Mean absorption (cm⁻¹) |
| --- | --- | --- | --- | --- | --- |
| 4 | 8.83, 0.01 | 10.09, 0.01 | 9.16, 0.01 | 24.6 27.2 25.3 | 0.0647 |
| 8 | 8.84, 0.01 | 10.11, 0.02 | 9.18, 0.01 | 24.7 27.2 25.4 | 0.261 |
| 12 | 8.87, 0.02 | 10.16, 0.03 | 9.20, 0.02 | 24.7 27.3 25.4 | 0.596 |
| 16 | 8.90, 0.03 | 10.22, 0.05 | 9.24, 0.03 | 24.8 27.4 25.5 | 1.08 |
| 20 | 8.95, 0.03 | 10.31, 0.06 | 9.28, 0.04 | 24.9 27.6 25.6 | 1.74 |
| 24 | 9.00, 0.04 | 10.41, 0.08 | 9.34, 0.04 | 25.0 27.8 25.7 | 2.60 |
| 28 | 9.07, 0.05 | 10.55, 0.09 | 9.41, 0.05 | 25.2 28.0 25.8 | 3.71 |
| 32 | 9.16, 0.06 | 10.72, 0.12 | 9.49, 0.06 | 25.3 28.3 26.0 | 5.12 |
| 36 | 9.26, 0.07 | 10.93, 0.14 | 9.60, 0.08 | 25.5 28.7 26.2 | 6.96 |
| 40 | 9.39, 0.09 | 11.19, 0.18 | 9.72, 0.09 | 25.8 29.1 26.5 | 9.39 |
| 44 | 9.54, 0.11 | 11.52, 0.23 | 9.88, 0.11 | 26.1 29.7 26.8 | 12.8 |
| 48 | 9.72, 0.13 | 11.96, 0.30 | 10.08, 0.15 | 26.4 30.4 27.1 | 17.8 |
| 52 | 9.95, 0.17 | 12.56, 0.43 | 10.36, 0.23 | 26.9 31.4 27.7 | 26.7 |
| 56 | 10.27, 0.29 | 13.44, 0.66 | 10.82, 0.52 | 27.5 32.7 28.5 | 50.2 |
| 60 | 10.31, 0.72 | 14.90, 1.22 | 10.16, 1.82 | 27.6 34.7 27.8 | 140 |
| 64 | 10.50, 0.37 | 17.76, 3.29 | 9.86, 0.51 | 27.9 38.5 26.8 | 141 |
| 68 | 11.04, 0.38 | 17.41, 16.06 | 10.40, 0.31 | 28.9 46.3 27.7 | 534 |
| 72 | 11.71, 0.49 | 3.16, 6.23 | 10.84, 0.29 | 30.0 27.9 28.5 | 452 |
| 76 | 12.64, 0.73 | 7.09, 1.94 | 11.29, 0.32 | 31.5 21.7 29.3 | 163 |
| 80 | 14.09, 1.27 | 9.38, 1.16 | 11.80, 0.37 | 33.7 26.0 30.2 | 138 |
| 84 | 16.72, 2.93 | 11.07, 1.01 | 12.40, 0.46 | 37.3 29.0 31.1 | 202 |
| 88 | 20.34, 11.61 | 12.70, 1.11 | 13.15, 0.59 | 44.6 31.7 32.3 | 545 |
| 92 | 0.58, 13.37 | 14.61, 1.45 | 14.13, 0.86 | 46.2 34.4 33.7 | 1092 |
| 96 | 3.80, 3.43 | 17.21, 2.18 | 15.06, 1.43 | 18.3 37.6 35.0 | 506 |
| 100 | 7.03, 1.77 | 21.31, 3.92 | 16.64, 1.56 | 21.4 41.9 36.9 | 396 |
| 104 | 9.34, 1.50 | 28.77, 9.29 | 19.29, 2.41 | 26.1 48.4 39.8 | 598 |
| 108 | 11.65, 1.84 | 38.08, 35.31 | 23.67, 4.66 | 30.3 59.6 44.0 | 1528 |
| 112 | 14.79, 3.14 | -21.86, 44.69 | 31.59, 12.79 | 35.2 74.3 50.8 | 3521 |
| 116 | 20.04, 7.99 | -16.83, 11.10 | 21.28, 44.75 | 42.4 78.3 61.9 | 4342 |
| 120 | 16.59, 29.95 | -8.56, 4.41 | -6.74, 27.45 | 55.5 75.8 63.4 | 5112 |
| 124 | -9.69, 14.78 | -4.10, 2.40 | -6.44, 11.61 | 64.8 66.9 58.8 | 4645 |
| 128 | -3.97, 4.52 | -1.35, 1.63 | -2.20, 11.76 | 55.2 43.0 49.2 | 3330 |
| 132 | -0.16, 2.19 | 0.41, 1.35 | -4.25, 5.53 | 22.6 11.6 54.7 | 2301 |
| 136 | 2.16, 1.44 | 1.94, 1.13 | -0.40, 2.63 | 7.6 5.7 26.5 | 1192 |
| 140 | 3.90, 1.23 | 3.42, 1.47 | 2.44, 1.90 | 12.0 11.1 10.3 | 743 |
| 144 | 5.53, 1.50 | 3.90, 3.43 | 4.83, 1.84 | 17.3 18.4 16.0 | 924 |
| 148 | 7.30, 3.11 | 1.90, 2.15 | 7.37, 2.40 | 23.6 11.2 22.8 | 1051 |
| 152 | 4.22, 7.02 | 3.00, 0.96 | 10.74, 4.51 | 29.7 8.4 30.8 | 1500 |
| 156 | 2.23, 2.66 | 3.96, 0.68 | 13.60, 13.39 | 14.0 11.3 42.6 | 1708 |
| 160 | 3.79, 1.23 | 4.75, 0.59 | -4.37, 17.43 | 11.7 14.0 56.9 | 2540 |
| 164 | 4.96, 0.87 | 5.48, 0.58 | -4.26, 5.54 | 14.9 16.3 54.7 | 1847 |
| 168 | 5.93, 0.77 | 6.21, 0.62 | -0.76, 2.61 | 17.7 18.4 30.5 | 1126 |
| 172 | 6.86, 0.81 | 6.99, 0.71 | 1.65, 1.78 | 20.2 20.5 9.1 | 658 |
| 176 | 7.88, 0.97 | 7.90, 0.86 | 3.61, 1.63 | 22.8 22.8 12.1 | 550 |
| 180 | 9.13, 1.31 | 9.01, 1.12 | 5.59, 1.96 | 25.6 25.3 18.1 | 611 |
| 184 | 10.83, 2.03 | 10.47, 1.59 | 8.06, 3.12 | 29.0 28.2 25.1 | 843 |
| 188 | 13.43, 3.85 | 12.56, 2.52 | 11.43, 7.07 | 33.8 31.9 34.4 | 1478 |
| 192 | 17.03, 9.80 | 15.80, 4.70 | 8.02, 19.73 | 41.4 37.0 48.9 | 3463 |
| 196 | 7.95, 24.96 | 20.73, 11.25 | -8.14, 12.58 | 53.4 44.6 62.4 | 6253 |
| 200 | -7.23, 12.29 | 16.25, 32.13 | -5.75, 4.46 | 60.5 56.7 65.1 | 7516 |
| 204 | -3.92, 4.55 | -13.28, 23.97 | -3.05, 2.17 | 54.9 68.5 60.2 | 7331 |
| 208 | -1.08, 2.30 | -11.09, 8.37 | -1.30, 1.33 | 34.9 72.5 46.0 | 5347 |
| 212 | 0.76, 1.45 | -6.64, 3.83 | -0.08, 0.96 | 9.3 71.6 19.2 | 3602 |
| 216 | 2.06, 1.06 | -3.83, 2.20 | 0.87, 0.78 | 5.7 66.6 3.6 | 2511 |
| 220 | 3.08, 0.87 | -1.96, 1.47 | 1.69, 0.72 | 8.5 55.4 3.3 | 1847 |
| 224 | 3.95, 0.79 | -0.61, 1.10 | 2.47, 0.78 | 11.5 32.9 6.0 | 1322 |
| 228 | 4.77, 0.78 | 0.46, 0.93 | 3.32, 1.01 | 14.2 8.1 9.6 | 943 |
| 232 | 5.58, 0.83 | 1.40, 0.88 | 4.33, 1.74 | 16.7 3.6 14.4 | 917 |
| 236 | 6.46, 0.95 | 2.29, 1.02 | 4.80, 4.10 | 19.3 6.2 21.6 | 1370 |
| 240 | 7.48, 1.17 | 3.11, 1.61 | 0.88, 5.05 | 21.9 10.6 27.7 | 2124 |
| 244 | 8.74, 1.57 | 2.69, 2.47 | 0.45, 2.14 | 24.9 13.3 16.2 | 1932 |
| 248 | 10.42, 2.32 | 2.67, 1.60 | 1.45, 1.13 | 28.5 9.5 5.1 | 1318 |
| 252 | 12.82, 3.90 | 3.72, 1.39 | 2.29, 0.81 | 33.1 11.8 5.5 | 1222 |
| 256 | 16.26, 7.96 | 4.99, 1.82 | 3.01, 0.73 | 39.5 16.3 7.9 | 1684 |
| 260 | 17.35, 19.84 | 6.58, 3.27 | 3.71, 0.78 | 49.1 22.5 10.6 | 3207 |
| 264 | -3.31, 27.38 | 7.37, 7.72 | 4.48, 0.96 | 60.8 32.0 13.5 | 6016 |
| 268 | -9.76, 11.88 | -0.30, 11.34 | 5.45, 1.36 | 66.0 44.8 16.9 | 7013 |
| 272 | -6.01, 5.56 | -3.41, 5.12 | 6.76, 2.28 | 63.0 50.7 21.4 | 6021 |
| 276 | -2.79, 3.57 | -1.90, 2.34 | 8.47, 4.71 | 49.5 45.9 27.9 | 4927 |
| 280 | -0.20, 3.25 | -0.59, 1.36 | 7.80, 11.26 | 26.5 30.1 38.3 | 4752 |
| 284 | 2.12, 4.54 | 0.37, 0.97 | -2.84, 12.34 | 22.8 9.7 51.0 | 5430 |
| 288 | 2.27, 8.97 | 1.15, 0.83 | -4.66, 5.24 | 36.2 3.2 57.4 | 5608 |
| 292 | -4.73, 9.38 | 1.86, 0.83 | -3.01, 2.42 | 54.4 4.2 57.7 | 6007 |
| 296 | -5.56, 4.22 | 2.60, 1.02 | -1.72, 1.35 | 65.1 7.2 53.5 | 5224 |
| 300 | -4.04, 2.11 | 3.46, 1.58 | -0.85, 0.86 | 69.0 11.5 44.4 | 4397 |
| 304 | -2.83, 1.27 | 4.30, 3.15 | -0.22, 0.60 | 69.6 18.1 28.6 | 3942 |
| 308 | -1.96, 0.86 | 2.66, 6.35 | 0.24, 0.44 | 67.9 28.7 10.5 | 4191 |
| 312 | -1.31, 0.63 | -1.53, 4.74 | 0.60, 0.34 | 64.1 39.0 2.6 | 4175 |
| 316 | -0.81, 0.49 | -1.42, 2.10 | 0.89, 0.27 | 57.6 40.5 0.6 | 3290 |
| 320 | -0.40, 0.39 | -0.62, 1.09 | 1.12, 0.23 | 46.8 33.4 0.4 | 2369 |
| 324 | -0.07, 0.33 | -0.01, 0.66 | 1.32, 0.19 | 29.4 18.5 0.7 | 1506 |
| 328 | 0.21, 0.27 | 0.43, 0.45 | 1.49, 0.16 | 11.9 5.6 1.1 | 875 |
| 332 | 0.46, 0.24 | 0.76, 0.33 | 1.64, 0.14 | 4.2 1.3 1.6 | 572 |
| 336 | 0.67, 0.21 | 1.02, 0.26 | 1.77, 0.12 | 1.4 0.4 2.1 | 419 |
| 340 | 0.85, 0.18 | 1.23, 0.21 | 1.89, 0.11 | 0.4 0.5 2.5 | 329 |
| 344 | 1.02, 0.16 | 1.41, 0.17 | 1.99, 0.10 | 0.2 0.8 2.9 | 270 |
| 348 | 1.17, 0.14 | 1.56, 0.15 | 2.09, 0.09 | 0.3 1.3 3.3 | 227 |
| 352 | 1.30, 0.13 | 1.69, 0.13 | 2.17, 0.08 | 0.5 1.7 3.7 | 196 |
| 356 | 1.42, 0.12 | 1.80, 0.11 | 2.25, 0.07 | 0.8 2.2 4.0 | 172 |
| 360 | 1.53, 0.11 | 1.90, 0.10 | 2.32, 0.07 | 1.2 2.6 4.3 | 152 |
| 364 | 1.63, 0.10 | 1.99, 0.09 | 2.39, 0.06 | 1.5 2.9 4.6 | 137 |
| 368 | 1.72, 0.09 | 2.08, 0.08 | 2.45, 0.06 | 1.9 3.3 4.9 | 124 |
| 372 | 1.81, 0.08 | 2.15, 0.07 | 2.51, 0.05 | 2.2 3.6 5.1 | 113 |
| 376 | 1.89, 0.08 | 2.22, 0.07 | 2.56, 0.05 | 2.5 3.9 5.3 | 103 |

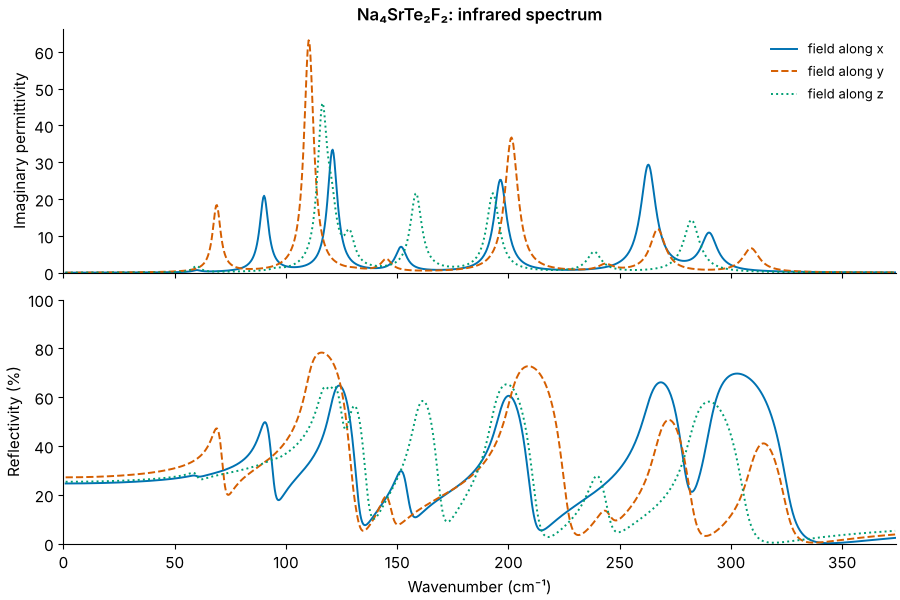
The imaginary permittivity (top) and the reflectivity at normal incidence (bottom) of polymorph F1 of Na4SrTe2F2, for light polarised along each Cartesian axis. Each line has an assumed width of 3 cm⁻¹ plus 2% of its frequency.

Without damping, the widest bands of negative permittivity are 290–325 cm⁻¹ along x; 204–226 cm⁻¹ along y; 283–306 cm⁻¹ along z.

## Error bars

The whole strength is 1725 ± 142 km/mol per formula unit. Worked out again, it changes by 141.2 with the Born charges raised by the program's estimate of their error. With the field's response in HSE06 instead it is 1773 km/mol per formula unit, which the error bar leaves out.

The error bars are numerical, and rounded up. They leave out the functional's own error, which is usually the larger, and all effects of temperature.

## Limits

Widths are assumed. Overtones, combinations, free carriers and the shifts that a powder's grains cause are left out.
